# Carrier masses and polarons: Fe5Ni4O2F14, polymorph F1

The bands are VASP's, in r²SCAN, with a Hubbard U where the polymorph has one.

The nominal charges in Fe5Ni4O2F14 are Fe +2, Ni +2, O -2 and F -1.

## Carrier masses and polarons of Fe5Ni4O2F14 (F1)

The values are those of one ordering, F1-420, which stands for 56% of the polymorph at 300 K. The other orderings are left out, and so is the scattering by disorder.

### The bands

The cell, in Å, is the one relaxed in r²SCAN+rVV10, with 50 atoms. Tensors below are in its Cartesian frame, directions in square brackets are the nearest short multiples of its vectors, within 8°, and k-points are fractions of its reciprocal vectors.

```
    5.8536     0.0000     0.0000
   -2.5125     5.2871     0.0000
   -1.3244    -1.0147    18.2971
```

The density was found in r²SCAN+U without spin–orbit coupling, in VASP, with plane waves to 500 eV on a 5×5×2 mesh. rVV10, which serves the forces, is left out. U − J is 2 eV on Fe d, as fixed by matching half of HSE06's gap in this compound; 2.5 eV on Ni d, as fixed by matching HSE06's moment in this compound. The moments were started parallel, which needn't be the lowest order, and the cell ended with 56.0 μB. That state is kept at every temperature. That parts the two spins' edges by over 1.2 eV for holes and 114 meV for electrons. Once heat disorders the moments both spins would count alike, which can double a band's effective density of states and add up to (k/e) ln 2 to the size of its Seebeck coefficient.

VASP printed these iterations, with the energy, its change and the residuals:

```
       N       E                     dE             d eps       ncg     rms          rms(c)
DAV:   1     0.181435370253E+05    0.18144E+05   -0.18691E+05 50940   0.373E+03
DAV:   2     0.607398846513E+04   -0.12070E+05   -0.10865E+05 44745   0.151E+03
DAV:   3     0.108899284627E+04   -0.49850E+04   -0.45984E+04 60645   0.967E+02
DAV:   4    -0.239468750447E+03   -0.13285E+04   -0.11598E+04 68970   0.645E+02
DAV:   5    -0.573454048368E+03   -0.33399E+03   -0.29351E+03 68985   0.442E+02
DAV:   6    -0.664149512107E+03   -0.90695E+02   -0.84179E+02 71460   0.248E+02    0.628E+01
DAV:   7    -0.458448800020E+03    0.20570E+03   -0.39160E+02 69240   0.254E+02    0.590E+01
DAV:   8    -0.461855455871E+03   -0.34067E+01   -0.12306E+02 68025   0.139E+02    0.462E+01
DAV:   9    -0.454637904073E+03    0.72176E+01   -0.57568E+01 69900   0.954E+01    0.401E+01
DAV:  10    -0.453840934355E+03    0.79697E+00   -0.31895E+01 65610   0.602E+01    0.265E+01
DAV:  11    -0.455609702443E+03   -0.17688E+01   -0.14480E+01 67080   0.389E+01    0.311E+01
DAV:  12    -0.455924134289E+03   -0.31443E+00   -0.15961E+01 63405   0.292E+01    0.222E+01
DAV:  13    -0.457486187283E+03   -0.15621E+01   -0.37055E+00 65310   0.296E+01    0.177E+01
DAV:  14    -0.460245795359E+03   -0.27596E+01   -0.22385E+00 70710   0.250E+01    0.141E+01
DAV:  15    -0.461732273324E+03   -0.14865E+01   -0.50735E+00 68430   0.567E+01    0.655E+00
DAV:  16    -0.462906892440E+03   -0.11746E+01   -0.28887E+00 71640   0.199E+01    0.329E+00
DAV:  17    -0.462953952468E+03   -0.47060E-01   -0.54902E-01 59670   0.191E+01    0.221E+00
DAV:  18    -0.463063777084E+03   -0.10982E+00   -0.22668E-01 70920   0.629E+00    0.127E+00
DAV:  19    -0.463076712317E+03   -0.12935E-01   -0.64135E-02 68655   0.366E+00    0.849E-01
DAV:  20    -0.463088705763E+03   -0.11993E-01   -0.36041E-02 70995   0.309E+00    0.550E-01
DAV:  21    -0.463093863587E+03   -0.51578E-02   -0.21367E-02 71220   0.233E+00    0.435E-01
DAV:  22    -0.463097802138E+03   -0.39386E-02   -0.94541E-03 69090   0.167E+00    0.368E-01
DAV:  23    -0.463101272489E+03   -0.34704E-02   -0.66797E-03 65760   0.149E+00    0.302E-01
DAV:  24    -0.463104771518E+03   -0.34990E-02   -0.65093E-03 61560   0.140E+00    0.274E-01
DAV:  25    -0.463108605663E+03   -0.38341E-02   -0.74735E-03 58215   0.132E+00    0.258E-01
DAV:  26    -0.463112640997E+03   -0.40353E-02   -0.94320E-03 65610   0.130E+00    0.226E-01
DAV:  27    -0.463116785785E+03   -0.41448E-02   -0.96928E-03 58815   0.134E+00    0.203E-01
DAV:  28    -0.463120562701E+03   -0.37769E-02   -0.10444E-02 64365   0.116E+00    0.190E-01
DAV:  29    -0.463123081076E+03   -0.25184E-02   -0.49389E-03 61995   0.859E-01    0.176E-01
DAV:  30    -0.463126333462E+03   -0.32524E-02   -0.12713E-02 54840   0.152E+00    0.197E-01
DAV:  31    -0.463128155103E+03   -0.18216E-02   -0.61511E-03 64890   0.416E-01    0.166E-01
DAV:  32    -0.463129257247E+03   -0.11021E-02   -0.95608E-04 36195   0.446E-01    0.147E-01
DAV:  33    -0.463131578904E+03   -0.23217E-02   -0.16919E-02 59715   0.171E+00    0.185E-01
DAV:  34    -0.463133745269E+03   -0.21664E-02   -0.54031E-03 52410   0.547E-01    0.126E-01
DAV:  35    -0.463135060823E+03   -0.13156E-02   -0.35366E-03 48315   0.730E-01    0.137E-01
DAV:  36    -0.463136494366E+03   -0.14335E-02   -0.48152E-03 53985   0.663E-01    0.142E-01
DAV:  37    -0.463137699643E+03   -0.12053E-02   -0.31706E-03 53775   0.492E-01    0.134E-01
DAV:  38    -0.463138993702E+03   -0.12941E-02   -0.49494E-03 48510   0.801E-01    0.153E-01
DAV:  39    -0.463140186371E+03   -0.11927E-02   -0.38465E-03 53475   0.516E-01    0.142E-01
DAV:  40    -0.463141244289E+03   -0.10579E-02   -0.34400E-03 48945   0.627E-01    0.143E-01
DAV:  41    -0.463142355383E+03   -0.11111E-02   -0.88448E-03 59250   0.900E-01    0.147E-01
DAV:  42    -0.463143765102E+03   -0.14097E-02   -0.53507E-03 49365   0.667E-01    0.113E-01
DAV:  43    -0.463144657294E+03   -0.89219E-03   -0.42928E-03 54765   0.682E-01    0.107E-01
DAV:  44    -0.463145525135E+03   -0.86784E-03   -0.36491E-03 49845   0.531E-01    0.799E-02
DAV:  45    -0.463145637940E+03   -0.11281E-03   -0.60797E-03 54975   0.817E-01    0.122E-01
DAV:  46    -0.463134804123E+03    0.10834E-01   -0.34452E-02 64575   0.238E+00    0.252E-01
DAV:  47    -0.463143527975E+03   -0.87239E-02   -0.51459E-03 55800   0.588E-01    0.174E-01
DAV:  48    -0.463144531212E+03   -0.10032E-02   -0.19682E-03 43440   0.510E-01    0.150E-01
DAV:  49    -0.463144697965E+03   -0.16675E-03   -0.49138E-04 38430   0.144E-01    0.147E-01
DAV:  50    -0.463144855399E+03   -0.15743E-03   -0.81206E-05 23970   0.989E-02    0.141E-01
DAV:  51    -0.463144965500E+03   -0.11010E-03   -0.12805E-04 25140   0.751E-02    0.137E-01
DAV:  52    -0.463144991279E+03   -0.25778E-04   -0.10384E-04 26565   0.923E-02    0.137E-01
DAV:  53    -0.463144886804E+03    0.10448E-03   -0.19560E-04 26160   0.211E-01    0.159E-01
DAV:  54    -0.463145043297E+03   -0.15649E-03   -0.19950E-04 26010   0.131E-01    0.157E-01
DAV:  55    -0.463145671147E+03   -0.62785E-03   -0.62675E-04 32400   0.252E-01    0.131E-01
DAV:  56    -0.463145630415E+03    0.40732E-04   -0.24187E-04 33990   0.120E-01    0.130E-01
DAV:  57    -0.463146429448E+03   -0.79903E-03   -0.16593E-03 43860   0.456E-01    0.867E-02
DAV:  58    -0.463146466184E+03   -0.36736E-04   -0.31508E-04 33885   0.112E-01    0.821E-02
DAV:  59    -0.463146373261E+03    0.92923E-04   -0.11722E-04 23145   0.872E-02    0.886E-02
DAV:  60    -0.463146016250E+03    0.35701E-03   -0.11874E-04 23910   0.176E-01    0.113E-01
DAV:  61    -0.463145974984E+03    0.41266E-04   -0.57670E-05 24000   0.939E-02    0.125E-01
DAV:  62    -0.463146304735E+03   -0.32975E-03   -0.25922E-04 26235   0.197E-01    0.116E-01
DAV:  63    -0.463146425405E+03   -0.12067E-03   -0.21051E-04 27015   0.126E-01    0.115E-01
DAV:  64    -0.463146493807E+03   -0.68402E-04   -0.30828E-04 29115   0.208E-01    0.124E-01
DAV:  65    -0.463146847515E+03   -0.35371E-03   -0.85431E-04 36825   0.254E-01    0.109E-01
DAV:  66    -0.463147118665E+03   -0.27115E-03   -0.69604E-04 37935   0.141E-01    0.939E-02
DAV:  67    -0.463147489519E+03   -0.37085E-03   -0.96320E-04 35865   0.344E-01    0.700E-02
DAV:  68    -0.463147778713E+03   -0.28919E-03   -0.11667E-03 39630   0.219E-01    0.518E-02
DAV:  69    -0.463147896025E+03   -0.11731E-03   -0.42080E-04 33315   0.104E-01    0.467E-02
DAV:  70    -0.463147952068E+03   -0.56044E-04   -0.12722E-04 22950   0.883E-02    0.439E-02
DAV:  71    -0.463147866940E+03    0.85128E-04   -0.10775E-04 25245   0.185E-01    0.471E-02
DAV:  72    -0.463147866261E+03    0.67915E-06   -0.24467E-04 25755   0.275E-01    0.607E-02
DAV:  73    -0.463148077226E+03   -0.21097E-03   -0.42715E-04 30390   0.218E-01    0.402E-02
DAV:  74    -0.463148119201E+03   -0.41975E-04   -0.17558E-04 31125   0.677E-02    0.371E-02
DAV:  75    -0.463148137265E+03   -0.18064E-04   -0.42131E-05 20430   0.848E-02    0.342E-02
DAV:  76    -0.463148196656E+03   -0.59391E-04   -0.12014E-04 21765   0.122E-01    0.299E-02
DAV:  77    -0.463148072559E+03    0.12410E-03   -0.17872E-04 24285   0.214E-01    0.389E-02
DAV:  78    -0.463148119870E+03   -0.47311E-04   -0.27023E-05 20415   0.635E-02    0.354E-02
DAV:  79    -0.463148166540E+03   -0.46670E-04   -0.42998E-05 20340   0.664E-02    0.312E-02
DAV:  80    -0.463148166936E+03   -0.39664E-06   -0.32445E-05 20670   0.729E-02
   1 F= -.46314817E+03 E0= -.46314817E+03  d E =-.195657E-89  mag=    56.0000
```

Transport needs the bands' slopes within a few kT of each edge, which a uniform mesh smooths over where a valley is narrow. So the levels were found on an 8×8×4 mesh. No band bends sharply enough near an edge to need a finer spacing there. The mesh has 132 distinct k-points. 10 valence and 29 conduction levels come within 1.2 eV of the edges, and BoltzTraP2 fitted each by a Fourier series that reaches 135 Å in real space. The density, the levels and the fit took 11402 s on 60 CPUs (AMD EPYC).

These are the levels in eV that VASP returned at those k-points, beginning with the nearest to either edge. V1 is the highest valence level and C1 the lowest conduction level.

| k | V3 | V2 | V1 | C1 | C2 | C3 |
| --- | --- | --- | --- | --- | --- | --- |
| (0, 0, 0) | 4.3182 | 4.4851 | 4.6313 | 6.1692 | 6.2303 | 6.2440 |
| (0, 0, 0.5) | 4.3183 | 4.4852 | 4.6313 | 6.1692 | 6.2438 | 6.3170 |
| (0, 0, 0.25) | 4.3182 | 4.4851 | 4.6312 | 6.1693 | 6.2440 | 6.2671 |
| (0.125, −0.125, 0) | 4.3180 | 4.4822 | 4.6305 | 6.1703 | 6.2319 | 6.4347 |
| (0.125, −0.125, 0.25) | 4.3180 | 4.4822 | 4.6305 | 6.1703 | 6.2314 | 6.4744 |
| (0.125, −0.125, 0.5) | 4.3180 | 4.4821 | 4.6305 | 6.1703 | 6.2317 | 6.4816 |
| (0.125, −0.125, −0.25) | 4.3179 | 4.4821 | 4.6305 | 6.1704 | 6.2321 | 6.4670 |
| (0.25, −0.25, 0) | 4.3172 | 4.4758 | 4.6287 | 6.1724 | 6.2213 | 6.4620 |
| (0.25, −0.25, 0.25) | 4.3172 | 4.4758 | 4.6287 | 6.1724 | 6.2213 | 6.4619 |
| (0.25, −0.25, 0.5) | 4.3172 | 4.4758 | 4.6287 | 6.1724 | 6.2216 | 6.4618 |
| (0.25, −0.25, −0.25) | 4.3172 | 4.4757 | 4.6287 | 6.1724 | 6.2217 | 6.4618 |
| (0.25, 0.375, 0) | 4.3468 | 4.4298 | 4.4949 | 6.1167 | 6.2939 | 6.4368 |
| (0.25, 0.375, 0.25) | 4.3469 | 4.4298 | 4.4949 | 6.1167 | 6.2939 | 6.4370 |
| (0.25, 0.375, 0.5) | 4.3469 | 4.4299 | 4.4950 | 6.1167 | 6.2939 | 6.4371 |
| (0.25, 0.375, −0.25) | 4.3469 | 4.4298 | 4.4949 | 6.1167 | 6.2939 | 6.4369 |
| (0.375, −0.375, 0) | 4.3161 | 4.4705 | 4.6269 | 6.1727 | 6.2403 | 6.4090 |
| (0.375, −0.375, 0.25) | 4.3161 | 4.4705 | 4.6269 | 6.1727 | 6.2404 | 6.4090 |
| (0.375, −0.375, 0.5) | 4.3161 | 4.4705 | 4.6269 | 6.1728 | 6.2404 | 6.4091 |
| (0.375, −0.375, −0.25) | 4.3161 | 4.4705 | 4.6269 | 6.1728 | 6.2403 | 6.4090 |
| (0.5, 0.5, 0) | 4.3155 | 4.4687 | 4.6262 | 6.1726 | 6.2669 | 6.3641 |
| (0.5, 0.5, 0.5) | 4.3155 | 4.4687 | 4.6262 | 6.1725 | 6.2669 | 6.3642 |
| (0.5, 0.5, 0.25) | 4.3155 | 4.4687 | 4.6261 | 6.1725 | 6.2670 | 6.3641 |
| (0.375, 0.375, 0) | 4.3344 | 4.4472 | 4.5645 | 6.1198 | 6.3314 | 6.4039 |
| (0.375, 0.375, 0.25) | 4.3345 | 4.4473 | 4.5644 | 6.1198 | 6.3314 | 6.4039 |
| (0.375, 0.375, 0.5) | 4.3344 | 4.4473 | 4.5644 | 6.1198 | 6.3314 | 6.4039 |
| (0.375, 0.375, −0.25) | 4.3344 | 4.4473 | 4.5645 | 6.1198 | 6.3314 | 6.4039 |
| (0.25, 0.5, 0) | 4.3341 | 4.4468 | 4.5650 | 6.1205 | 6.2906 | 6.4184 |
| (0.25, 0.5, −0.25) | 4.3341 | 4.4468 | 4.5650 | 6.1205 | 6.2905 | 6.4184 |
| (0.25, 0.5, 0.25) | 4.3341 | 4.4468 | 4.5650 | 6.1206 | 6.2906 | 6.4184 |
| (0.25, 0.5, 0.5) | 4.3341 | 4.4468 | 4.5650 | 6.1206 | 6.2906 | 6.4185 |
| (0.125, 0.5, 0.5) | 4.3468 | 4.4295 | 4.4956 | 6.1238 | 6.2654 | 6.4277 |
| (0.125, 0.5, 0) | 4.3469 | 4.4295 | 4.4956 | 6.1239 | 6.2654 | 6.4278 |
| (0.125, 0.5, 0.25) | 4.3468 | 4.4295 | 4.4956 | 6.1239 | 6.2654 | 6.4278 |
| (0.125, 0.5, −0.25) | 4.3469 | 4.4295 | 4.4956 | 6.1239 | 6.2654 | 6.4279 |
| (0.375, 0.25, 0) | 4.3483 | 4.4329 | 4.4948 | 6.1265 | 6.3085 | 6.4049 |
| (0.375, 0.25, 0.25) | 4.3483 | 4.4329 | 4.4948 | 6.1265 | 6.3085 | 6.4050 |
| (0.375, 0.25, 0.5) | 4.3483 | 4.4329 | 4.4948 | 6.1265 | 6.3085 | 6.4049 |
| (0.375, 0.25, −0.25) | 4.3483 | 4.4329 | 4.4948 | 6.1265 | 6.3085 | 6.4050 |
| (0, 0.125, 0) | 4.3235 | 4.4777 | 4.6147 | 6.1582 | 6.2442 | 6.4202 |
| (0, 0.125, 0.25) | 4.3235 | 4.4777 | 4.6147 | 6.1581 | 6.2442 | 6.4631 |
| (0, 0.125, 0.5) | 4.3235 | 4.4778 | 4.6147 | 6.1579 | 6.2441 | 6.4800 |
| (0, 0.125, −0.25) | 4.3235 | 4.4778 | 4.6147 | 6.1580 | 6.2441 | 6.4496 |
| (0.125, 0, 0) | 4.3239 | 4.4787 | 4.6147 | 6.1629 | 6.2405 | 6.4211 |
| (0.125, 0, 0.25) | 4.3239 | 4.4788 | 4.6147 | 6.1630 | 6.2404 | 6.4662 |
| (0.125, 0, 0.5) | 4.3239 | 4.4788 | 4.6147 | 6.1629 | 6.2403 | 6.4660 |
| (0.125, 0, −0.25) | 4.3239 | 4.4787 | 4.6147 | 6.1628 | 6.2404 | 6.4474 |
| (0.125, −0.375, 0) | 4.3348 | 4.4510 | 4.5664 | 6.1307 | 6.2539 | 6.4379 |
| (0.125, −0.375, 0.25) | 4.3348 | 4.4510 | 4.5664 | 6.1307 | 6.2539 | 6.4378 |
| (0.125, −0.375, −0.25) | 4.3347 | 4.4510 | 4.5663 | 6.1307 | 6.2539 | 6.4378 |
| (0.125, −0.375, 0.5) | 4.3347 | 4.4510 | 4.5664 | 6.1308 | 6.2540 | 6.4378 |
| (0.125, −0.25, 0) | 4.3227 | 4.4717 | 4.6135 | 6.1547 | 6.2347 | 6.4679 |
| (0.125, −0.25, 0.25) | 4.3228 | 4.4718 | 4.6135 | 6.1547 | 6.2346 | 6.4679 |
| (0.125, −0.25, 0.5) | 4.3228 | 4.4718 | 4.6135 | 6.1546 | 6.2349 | 6.4678 |
| (0.125, −0.25, −0.25) | 4.3227 | 4.4717 | 4.6135 | 6.1546 | 6.2350 | 6.4678 |
| (0.25, −0.125, 0) | 4.3236 | 4.4743 | 4.6134 | 6.1650 | 6.2303 | 6.4513 |
| (0.25, −0.125, 0.25) | 4.3237 | 4.4743 | 4.6134 | 6.1650 | 6.2301 | 6.4511 |
| (0.25, −0.125, 0.5) | 4.3237 | 4.4743 | 4.6134 | 6.1651 | 6.2305 | 6.4511 |
| (0.25, −0.125, −0.25) | 4.3236 | 4.4743 | 4.6134 | 6.1650 | 6.2307 | 6.4513 |
| (0.25, −0.375, 0) | 4.3217 | 4.4654 | 4.6117 | 6.1501 | 6.2457 | 6.4308 |
| (0.25, −0.375, 0.25) | 4.3217 | 4.4654 | 4.6117 | 6.1501 | 6.2458 | 6.4308 |
| (0.25, −0.375, 0.5) | 4.3217 | 4.4654 | 4.6117 | 6.1500 | 6.2458 | 6.4308 |
| (0.25, −0.375, −0.25) | 4.3217 | 4.4654 | 4.6117 | 6.1502 | 6.2458 | 6.4308 |
| (0.375, −0.25, 0) | 4.3228 | 4.4681 | 4.6116 | 6.1609 | 6.2456 | 6.4404 |
| (0.375, −0.25, 0.25) | 4.3228 | 4.4681 | 4.6116 | 6.1609 | 6.2458 | 6.4405 |
| (0.375, −0.25, 0.5) | 4.3228 | 4.4681 | 4.6116 | 6.1609 | 6.2459 | 6.4404 |
| (0.375, −0.25, −0.25) | 4.3227 | 4.4681 | 4.6116 | 6.1609 | 6.2458 | 6.4402 |
| (0, 0.375, 0.5) | 4.3472 | 4.4338 | 4.4966 | 6.1335 | 6.2434 | 6.4463 |
| (0, 0.375, 0) | 4.3471 | 4.4338 | 4.4967 | 6.1336 | 6.2434 | 6.4463 |
| (0, 0.375, 0.25) | 4.3472 | 4.4338 | 4.4966 | 6.1336 | 6.2433 | 6.4463 |
| (0, 0.375, −0.25) | 4.3472 | 4.4338 | 4.4966 | 6.1336 | 6.2434 | 6.4462 |
| (0.375, 0.5, 0) | 4.3210 | 4.4625 | 4.6105 | 6.1464 | 6.2843 | 6.3909 |
| (0.375, 0.5, 0.25) | 4.3210 | 4.4625 | 4.6105 | 6.1463 | 6.2843 | 6.3908 |
| (0.375, 0.5, 0.5) | 4.3210 | 4.4625 | 4.6105 | 6.1464 | 6.2843 | 6.3909 |
| (0.375, 0.5, −0.25) | 4.3211 | 4.4626 | 4.6105 | 6.1463 | 6.2843 | 6.3909 |
| (0.5, 0.375, 0) | 4.3215 | 4.4637 | 4.6104 | 6.1513 | 6.2885 | 6.3949 |
| (0.5, 0.375, 0.25) | 4.3215 | 4.4637 | 4.6104 | 6.1514 | 6.2884 | 6.3949 |
| (0.5, 0.375, 0.5) | 4.3216 | 4.4637 | 4.6104 | 6.1514 | 6.2884 | 6.3949 |
| (0.5, 0.375, −0.25) | 4.3216 | 4.4637 | 4.6104 | 6.1514 | 6.2884 | 6.3949 |
| (0.5, 0.25, 0.25) | 4.3358 | 4.4510 | 4.5648 | 6.1345 | 6.3060 | 6.3968 |
| (0.5, 0.25, 0.5) | 4.3358 | 4.4510 | 4.5649 | 6.1345 | 6.3061 | 6.3967 |
| (0.5, 0.25, −0.25) | 4.3358 | 4.4510 | 4.5648 | 6.1345 | 6.3061 | 6.3966 |
| (0.5, 0.25, 0) | 4.3358 | 4.4510 | 4.5648 | 6.1346 | 6.3061 | 6.3968 |
| (0.125, 0.375, 0.5) | 4.4076 | 4.4155 | 4.4240 | 6.1354 | 6.2469 | 6.4522 |
| (0.125, 0.375, 0) | 4.4076 | 4.4155 | 4.4240 | 6.1355 | 6.2469 | 6.4521 |
| (0.125, 0.375, 0.25) | 4.4075 | 4.4155 | 4.4239 | 6.1355 | 6.2469 | 6.4521 |
| (0.125, 0.375, −0.25) | 4.4075 | 4.4155 | 4.4239 | 6.1355 | 6.2469 | 6.4521 |
| (0, 0.5, 0.25) | 4.4075 | 4.4152 | 4.4216 | 6.1371 | 6.2424 | 6.4342 |
| (0, 0.5, 0.5) | 4.4075 | 4.4152 | 4.4216 | 6.1371 | 6.2424 | 6.4342 |
| (0, 0.5, 0) | 4.4076 | 4.4152 | 4.4217 | 6.1372 | 6.2425 | 6.4343 |
| (0, 0.25, 0.25) | 4.3358 | 4.4580 | 4.5677 | 6.1386 | 6.2443 | 6.4685 |
| (0, 0.25, 0.5) | 4.3358 | 4.4580 | 4.5678 | 6.1386 | 6.2443 | 6.4685 |
| (0, 0.25, 0) | 4.3357 | 4.4580 | 4.5677 | 6.1387 | 6.2443 | 6.4684 |
| (0, 0.25, −0.25) | 4.3358 | 4.4580 | 4.5677 | 6.1388 | 6.2443 | 6.4684 |
| (0.25, 0.25, 0) | 4.4070 | 4.4163 | 4.4281 | 6.1415 | 6.2515 | 6.4593 |
| (0.25, 0.25, 0.5) | 4.4070 | 4.4163 | 4.4281 | 6.1415 | 6.2516 | 6.4594 |
| (0.25, 0.25, −0.25) | 4.4070 | 4.4163 | 4.4281 | 6.1415 | 6.2515 | 6.4594 |
| (0.25, 0.25, 0.25) | 4.4070 | 4.4163 | 4.4281 | 6.1416 | 6.2516 | 6.4594 |
| (0.125, 0.25, 0) | 4.3488 | 4.4400 | 4.4974 | 6.1445 | 6.2341 | 6.4724 |
| (0.125, 0.25, 0.25) | 4.3488 | 4.4400 | 4.4975 | 6.1445 | 6.2340 | 6.4725 |
| (0.125, 0.25, 0.5) | 4.3488 | 4.4400 | 4.4975 | 6.1445 | 6.2340 | 6.4725 |
| (0.125, 0.25, −0.25) | 4.3487 | 4.4400 | 4.4975 | 6.1446 | 6.2341 | 6.4724 |
| (0.125, 0.125, 0.5) | 4.3368 | 4.4627 | 4.5683 | 6.1493 | 6.2406 | 6.4655 |
| (0.125, 0.125, 0.25) | 4.3368 | 4.4627 | 4.5683 | 6.1494 | 6.2407 | 6.4654 |
| (0.125, 0.125, −0.25) | 4.3368 | 4.4627 | 4.5683 | 6.1495 | 6.2406 | 6.4656 |
| (0.5, 0.125, 0) | 4.3495 | 4.4367 | 4.4953 | 6.1495 | 6.2863 | 6.3628 |
| (0.5, 0.125, 0.25) | 4.3495 | 4.4367 | 4.4954 | 6.1495 | 6.2863 | 6.3628 |
| (0.5, 0.125, 0.5) | 4.3495 | 4.4368 | 4.4954 | 6.1495 | 6.2863 | 6.3628 |
| (0.5, 0.125, −0.25) | 4.3496 | 4.4368 | 4.4953 | 6.1495 | 6.2864 | 6.3629 |
| (0.125, 0.125, 0) | 4.3368 | 4.4626 | 4.5683 | 6.1496 | 6.2406 | 6.4654 |
| (0.375, −0.125, 0) | 4.3369 | 4.4566 | 4.5661 | 6.1505 | 6.2557 | 6.4069 |
| (0.375, −0.125, 0.25) | 4.3369 | 4.4566 | 4.5661 | 6.1505 | 6.2558 | 6.4069 |
| (0.375, −0.125, 0.5) | 4.3369 | 4.4566 | 4.5661 | 6.1506 | 6.2559 | 6.4068 |
| (0.375, −0.125, −0.25) | 4.3369 | 4.4566 | 4.5661 | 6.1506 | 6.2559 | 6.4068 |
| (0.25, 0, 0.5) | 4.3372 | 4.4617 | 4.5676 | 6.1545 | 6.2379 | 6.4311 |
| (0.25, 0, −0.25) | 4.3372 | 4.4617 | 4.5676 | 6.1545 | 6.2380 | 6.4312 |
| (0.25, 0, 0) | 4.3372 | 4.4617 | 4.5676 | 6.1546 | 6.2380 | 6.4311 |
| (0.25, 0, 0.25) | 4.3372 | 4.4617 | 4.5676 | 6.1546 | 6.2379 | 6.4310 |
| (0.25, 0.125, 0.25) | 4.3500 | 4.4429 | 4.4974 | 6.1599 | 6.2274 | 6.4410 |
| (0.25, 0.125, 0.5) | 4.3499 | 4.4429 | 4.4974 | 6.1599 | 6.2274 | 6.4411 |
| (0.25, 0.125, −0.25) | 4.3499 | 4.4429 | 4.4974 | 6.1599 | 6.2274 | 6.4411 |
| (0.25, 0.125, 0) | 4.3500 | 4.4429 | 4.4974 | 6.1600 | 6.2274 | 6.4410 |
| (0.375, 0.125, 0.25) | 4.4055 | 4.4168 | 4.4301 | 6.1617 | 6.2496 | 6.3950 |
| (0.375, 0.125, −0.25) | 4.4055 | 4.4169 | 4.4301 | 6.1617 | 6.2497 | 6.3950 |
| (0.375, 0.125, 0) | 4.4055 | 4.4168 | 4.4301 | 6.1618 | 6.2496 | 6.3950 |
| (0.375, 0.125, 0.5) | 4.4055 | 4.4168 | 4.4301 | 6.1618 | 6.2497 | 6.3950 |
| (0.375, 0, 0) | 4.3499 | 4.4409 | 4.4964 | 6.1642 | 6.2420 | 6.3864 |
| (0.375, 0, 0.25) | 4.3499 | 4.4409 | 4.4964 | 6.1642 | 6.2419 | 6.3864 |
| (0.375, 0, 0.5) | 4.3499 | 4.4409 | 4.4964 | 6.1642 | 6.2419 | 6.3864 |
| (0.375, 0, −0.25) | 4.3499 | 4.4409 | 4.4964 | 6.1642 | 6.2420 | 6.3864 |
| (0.5, 0, 0) | 4.4047 | 4.4170 | 4.4303 | 6.1765 | 6.2498 | 6.3535 |
| (0.5, 0, 0.25) | 4.4047 | 4.4170 | 4.4302 | 6.1765 | 6.2498 | 6.3536 |
| (0.5, 0, 0.5) | 4.4047 | 4.4170 | 4.4302 | 6.1765 | 6.2497 | 6.3536 |

BoltzTraP2 returned 4.6313 eV for the valence band's top and 6.1135 eV for the conduction band's bottom. Their difference is a gap of 1.482 eV, against 0.181 eV in the run that relaxed the cell, which had rVV10 and other settings, and no Hubbard term. The gap is left as it is, with no hybrid's correction.

A series can swing between its points, so 40 further k-points beside the edges were calculated and kept out of the fit:

| k | V1 calculated | V1 fitted | C1 calculated | C1 fitted |
| --- | --- | --- | --- | --- |
| (0.004, −0.009, −0.011) | 4.6312 | 4.6313 | 6.1692 | 6.1692 |
| (−0.02, −0.007, 0.028) | 4.6305 | 4.6306 | 6.1688 | 6.1688 |
| (−0.012, 0.024, −0.071) | 4.6311 | 4.6312 | 6.1691 | 6.1691 |
| (−0.051, 0.044, 0.057) | 4.6311 | 4.6312 | 6.1694 | 6.1695 |
| (0.004, −0.009, 0.239) | 4.6312 | 4.6312 | 6.1692 | 6.1693 |
| (−0.02, −0.007, 0.278) | 4.6305 | 4.6306 | 6.1689 | 6.1689 |
| (−0.012, 0.024, 0.179) | 4.6311 | 4.6311 | 6.1692 | 6.1692 |
| (−0.051, 0.044, 0.307) | 4.6311 | 4.6312 | 6.1695 | 6.1695 |
| (0.004, −0.009, 0.489) | 4.6312 | 4.6313 | 6.1692 | 6.1692 |
| (−0.02, −0.007, −0.472) | 4.6305 | 4.6306 | 6.1689 | 6.1688 |
| (−0.012, 0.024, 0.429) | 4.6311 | 4.6312 | 6.1691 | 6.1691 |
| (−0.051, 0.044, −0.443) | 4.6311 | 4.6312 | 6.1695 | 6.1695 |
| (0.129, −0.134, −0.011) | 4.6304 | 4.6304 | 6.1702 | 6.1702 |
| (0.105, −0.131, 0.028) | 4.6299 | 4.6300 | 6.1688 | 6.1688 |
| (0.113, −0.101, −0.071) | 4.6305 | 4.6306 | 6.1703 | 6.1703 |
| (0.074, −0.081, 0.057) | 4.6309 | 4.6310 | 6.1694 | 6.1695 |
| (0.129, −0.134, 0.239) | 4.6304 | 4.6304 | 6.1701 | 6.1702 |
| (0.105, −0.131, 0.278) | 4.6299 | 4.6300 | 6.1687 | 6.1688 |
| (0.113, −0.101, 0.179) | 4.6305 | 4.6306 | 6.1703 | 6.1703 |
| (0.074, −0.081, 0.307) | 4.6309 | 4.6310 | 6.1695 | 6.1694 |
| (0.254, 0.366, −0.011) | 4.4916 | 4.4909 | 6.1173 | 6.1173 |
| (0.23, 0.369, 0.028) | 4.4782 | 4.4747 | 6.1199 | 6.1201 |
| (0.238, 0.399, −0.071) | 4.5023 | 4.5034 | 6.1159 | 6.1159 |
| (0.199, 0.419, 0.057) | 4.4907 | 4.4888 | 6.1187 | 6.1190 |
| (0.254, 0.366, 0.239) | 4.4916 | 4.4909 | 6.1173 | 6.1173 |
| (0.23, 0.369, 0.278) | 4.4782 | 4.4747 | 6.1199 | 6.1201 |
| (0.238, 0.399, 0.179) | 4.5023 | 4.5034 | 6.1158 | 6.1159 |
| (0.199, 0.419, 0.307) | 4.4907 | 4.4889 | 6.1187 | 6.1190 |
| (0.254, 0.366, 0.489) | 4.4916 | 4.4910 | 6.1173 | 6.1173 |
| (0.23, 0.369, −0.472) | 4.4783 | 4.4748 | 6.1199 | 6.1201 |
| (0.238, 0.399, 0.429) | 4.5023 | 4.5035 | 6.1159 | 6.1159 |
| (0.199, 0.419, −0.443) | 4.4907 | 4.4889 | 6.1188 | 6.1190 |
| (0.254, 0.366, −0.261) | 4.4916 | 4.4909 | 6.1173 | 6.1173 |
| (0.23, 0.369, −0.222) | 4.4783 | 4.4747 | 6.1199 | 6.1201 |
| (0.238, 0.399, −0.321) | 4.5023 | 4.5034 | 6.1159 | 6.1159 |
| (0.199, 0.419, −0.193) | 4.4907 | 4.4888 | 6.1188 | 6.1190 |
| (0.379, 0.366, −0.011) | 4.5619 | 4.5622 | 6.1195 | 6.1196 |
| (0.355, 0.369, 0.028) | 4.5516 | 4.5530 | 6.1167 | 6.1166 |
| (0.363, 0.399, −0.071) | 4.5700 | 4.5696 | 6.1205 | 6.1205 |
| (0.324, 0.419, 0.057) | 4.5612 | 4.5620 | 6.1172 | 6.1171 |

Over all the bands, weighted by how near each level is to its edge, the root mean square miss is 1.0 meV. The series overshoots the calculated edges by 3 meV at most.

### Valleys and band edges

A valley is a minimum of a band's distance from the gap. Minima with a barrier of under 15 meV between them count as one valley, which is placed at a point of symmetry if it holds one, and its depth is that of its lowest point. These lie within 0.3 eV of their edge. Copies are those that symmetry makes, less any that are joined in that way, and more copies or bands hold more carriers at the same energy. Each band here holds one electron to a cell, since the two spins are counted apart.

| Carriers | k | Depth (eV) | Copies | Bands |
| --- | --- | --- | --- | --- |
| holes | (0, 0, 0.5) | 0.000 | 1 | 1 |
| holes | (0, 0, 0.5) | 0.146 | 1 | 1 |
| holes | (0, 0.5, 0) | 0.224 | 1 | 1 |
| holes | (0.5, 0, 0) | 0.277 | 1 | 1 |
| electrons | (0.292, 0.389, −0.083) | 0.000 | 2 | 1 |
| electrons | (−0.25, 0.236, −0.125) | 0.108 | 2 | 1 |
| electrons | (0, 0, 0) | 0.117 | 1 | 1 |
| electrons | (0.5, 0, 0) | 0.240 | 1 | 1 |
| electrons | (0.5, 0.5, 0) | 0.251 | 1 | 1 |

The highest valence band is 0.21 eV wide among the calculated points, and the lowest conduction band 0.06 eV.

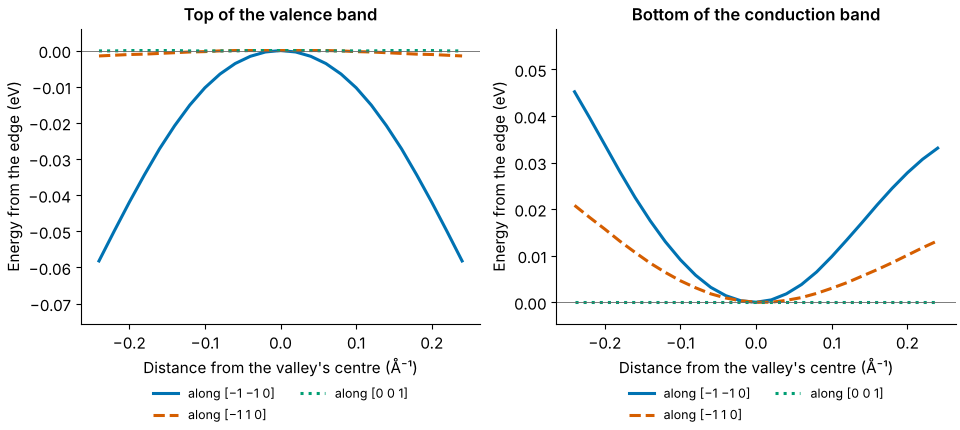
The interpolated bands of Fe5Ni4O2F14 (F1) near each edge, in r²SCAN+U, along the three principal axes of that side's conductivity. Thick lines are the band at the edge, and thin ones any of the next three that come into view. The two panels have their own scales.

The band at the holes' edge, in eV from that edge, through k = (0, 0, 0.5):

| Distance (Å⁻¹) | Along [−1 −1 0] | Along [−1 1 0] | Along [0 0 1] |
| --- | --- | --- | --- |
| −0.24 | −0.0582 | −0.0015 | −0.0001 |
| −0.22 | −0.0500 | −0.0013 | −0.0001 |
| −0.20 | −0.0420 | −0.0011 | 0.0000 |
| −0.18 | −0.0344 | −0.0010 | 0.0000 |
| −0.16 | −0.0272 | −0.0008 | 0.0000 |
| −0.14 | −0.0208 | −0.0006 | 0.0000 |
| −0.12 | −0.0151 | −0.0004 | −0.0001 |
| −0.10 | −0.0103 | −0.0003 | −0.0001 |
| −0.08 | −0.0065 | −0.0001 | −0.0001 |
| −0.06 | −0.0036 | 0.0000 | −0.0001 |
| −0.04 | −0.0016 | 0.0000 | 0.0000 |
| −0.02 | −0.0004 | 0.0000 | 0.0000 |
| 0.00 | 0.0000 | 0.0000 | 0.0000 |
| 0.02 | −0.0004 | 0.0000 | 0.0000 |
| 0.04 | −0.0016 | 0.0000 | 0.0000 |
| 0.06 | −0.0036 | 0.0000 | −0.0001 |
| 0.08 | −0.0065 | −0.0001 | −0.0001 |
| 0.10 | −0.0103 | −0.0003 | −0.0001 |
| 0.12 | −0.0151 | −0.0004 | −0.0001 |
| 0.14 | −0.0208 | −0.0006 | 0.0000 |
| 0.16 | −0.0272 | −0.0008 | 0.0000 |
| 0.18 | −0.0344 | −0.0010 | 0.0000 |
| 0.20 | −0.0420 | −0.0011 | 0.0000 |
| 0.22 | −0.0500 | −0.0013 | −0.0001 |
| 0.24 | −0.0582 | −0.0015 | −0.0001 |

Its rise is its mean move away from the gap at ±0.04 Å⁻¹, and a parabola has m/mₑ = 3.81 eV Å² × k² over that rise. These masses are the fitted series' at this one point, and the next section's average over all the warm carriers.

| Along | Rise (meV) | Mass (mₑ) |
| --- | --- | --- |
| [−1 −1 0] | 1.60 | 3.8 |
| [−1 1 0] | 0.00 | flat |
| [0 0 1] | 0.00 | flat |

The band at the electrons' edge, in eV from that edge, through k = (0.292, 0.389, −0.083):

| Distance (Å⁻¹) | Along [−1 −1 0] | Along [−1 1 0] | Along [0 0 1] |
| --- | --- | --- | --- |
| −0.24 | 0.0452 | 0.0208 | 0.0000 |
| −0.22 | 0.0396 | 0.0182 | 0.0000 |
| −0.20 | 0.0338 | 0.0157 | 0.0000 |
| −0.18 | 0.0280 | 0.0131 | 0.0000 |
| −0.16 | 0.0225 | 0.0107 | 0.0000 |
| −0.14 | 0.0175 | 0.0084 | 0.0000 |
| −0.12 | 0.0130 | 0.0064 | 0.0000 |
| −0.10 | 0.0091 | 0.0046 | 0.0000 |
| −0.08 | 0.0058 | 0.0031 | 0.0000 |
| −0.06 | 0.0032 | 0.0018 | 0.0000 |
| −0.04 | 0.0014 | 0.0009 | 0.0000 |
| −0.02 | 0.0003 | 0.0003 | 0.0000 |
| 0.00 | 0.0000 | 0.0000 | 0.0000 |
| 0.02 | 0.0005 | 0.0000 | 0.0000 |
| 0.04 | 0.0018 | 0.0004 | 0.0000 |
| 0.06 | 0.0038 | 0.0010 | 0.0000 |
| 0.08 | 0.0065 | 0.0019 | 0.0000 |
| 0.10 | 0.0098 | 0.0030 | 0.0000 |
| 0.12 | 0.0134 | 0.0042 | 0.0000 |
| 0.14 | 0.0171 | 0.0056 | 0.0000 |
| 0.16 | 0.0209 | 0.0070 | 0.0000 |
| 0.18 | 0.0245 | 0.0085 | 0.0000 |
| 0.20 | 0.0278 | 0.0101 | 0.0000 |
| 0.22 | 0.0307 | 0.0117 | 0.0000 |
| 0.24 | 0.0331 | 0.0132 | 0.0000 |

Its rises and masses are found in the same way. A rise that is smaller than the fit's miss gives only a rough mass.

| Along | Rise (meV) | Mass (mₑ) |
| --- | --- | --- |
| [−1 −1 0] | 1.60 | 3.8 |
| [−1 1 0] | 0.65 | 9.4 |
| [0 0 1] | 0.00 | flat |

### Effective masses

The mass that counts for conduction averages over every valley and band that the carriers occupy. With one time τ between collisions, σ = ne²τ/m, so the calculated σ/τ and n give the tensor 1/m without any knowledge of τ.

For holes at 300 K, BoltzTraP2 returned these densities and conductivities, with σ/τ in 10¹⁶ S/(m s):

| Fermi level into the band (eV) | Holes per cm³ | xx | xy | xz | yy | yz | zz |
| --- | --- | --- | --- | --- | --- | --- | --- |
| −0.270 | 1.33×10¹⁶ | 0.0028 | 0.0043 | 0.0000 | 0.0069 | 0.0000 | 0.0000 |
| −0.250 | 2.87×10¹⁶ | 0.0060 | 0.0094 | 0.0000 | 0.0149 | 0.0000 | 0.0000 |
| −0.230 | 6.23×10¹⁶ | 0.0130 | 0.0204 | 0.0000 | 0.0324 | 0.0000 | 0.0000 |
| −0.210 | 1.35×10¹⁷ | 0.0281 | 0.0442 | 0.0000 | 0.0702 | 0.0000 | 0.0000 |
| −0.190 | 2.92×10¹⁷ | 0.0609 | 0.0959 | 0.0000 | 0.1521 | 0.0000 | 0.0000 |
| −0.170 | 6.34×10¹⁷ | 0.1320 | 0.2077 | 0.0000 | 0.3294 | 0.0000 | 0.0000 |
| −0.150 | 1.37×10¹⁸ | 0.2858 | 0.4498 | 0.0000 | 0.7133 | 0.0000 | 0.0000 |
| −0.130 | 2.97×10¹⁸ | 0.6181 | 0.9727 | 0.0000 | 1.5425 | 0.0000 | 0.0000 |
| −0.110 | 6.40×10¹⁸ | 1.3330 | 2.0977 | 0.0000 | 3.3266 | 0.0000 | 0.0000 |
| −0.090 | 1.37×10¹⁹ | 2.8579 | 4.4976 | 0.0000 | 7.1323 | 0.0000 | 0.0000 |
| −0.070 | 2.91×10¹⁹ | 6.0523 | 9.5257 | 0.0000 | 15.1053 | 0.0000 | 0.0000 |
| −0.050 | 6.03×10¹⁹ | 12.5006 | 19.6789 | 0.0000 | 31.2036 | 0.0000 | 0.0001 |

Between those rows, the 1.0×10¹⁷ holes per cm³ of a net doping of 10¹⁷ have this σ/τ, in the same unit:

```
    0.020832     0.032781     0.000000
    0.032781     0.051986     0.000000
    0.000000     0.000000     0.000000
```

Dividing by ne²/mₑ = 0.2818, also in that unit, gives 1/m in 1/mₑ:

```
    0.07393     0.11633     0.00000
    0.11633     0.18448     0.00000
    0.00000     0.00000     0.00000
```

Its principal masses are 3.9 along [1 1 0], over 30 along [1 −1 0] and over 30 along [0 0 1]. The conductivity mass of grains side by side is their harmonic mean, 11.6 mₑ. The Fermi level lies 0.218 eV from the edge, inside the gap, where one parabolic band of free electrons would hold 5.51×10¹⁵ per cm³. The density-of-states mass is therefore (1.00×10¹⁷/5.51×10¹⁵)^(2/3) = 6.90 mₑ.

With four different tenths of the k-points left out of the fit, though never the two at the edges, the conductivity mass is 11.62, 11.64, 11.61 and 11.62. Its largest change, 0.029 mₑ, is taken as the error from the sampling.

For electrons at 300 K, BoltzTraP2 returned these densities and conductivities, with σ/τ in 10¹⁶ S/(m s):

| Fermi level into the band (eV) | Electrons per cm³ | xx | xy | xz | yy | yz | zz |
| --- | --- | --- | --- | --- | --- | --- | --- |
| −0.282 | 1.04×10¹⁶ | 0.0010 | 0.0007 | 0.0000 | 0.0022 | 0.0000 | 0.0000 |
| −0.262 | 2.26×10¹⁶ | 0.0021 | 0.0015 | 0.0000 | 0.0047 | 0.0000 | 0.0000 |
| −0.242 | 4.90×10¹⁶ | 0.0046 | 0.0033 | 0.0000 | 0.0102 | 0.0000 | 0.0000 |
| −0.222 | 1.06×10¹⁷ | 0.0099 | 0.0071 | 0.0000 | 0.0220 | 0.0000 | 0.0000 |
| −0.202 | 2.30×10¹⁷ | 0.0215 | 0.0153 | 0.0000 | 0.0477 | 0.0000 | 0.0001 |
| −0.182 | 4.98×10¹⁷ | 0.0465 | 0.0332 | 0.0000 | 0.1034 | 0.0000 | 0.0001 |
| −0.162 | 1.08×10¹⁸ | 0.1007 | 0.0719 | 0.0000 | 0.2240 | 0.0000 | 0.0003 |
| −0.142 | 2.34×10¹⁸ | 0.2179 | 0.1555 | 0.0000 | 0.4848 | 0.0000 | 0.0007 |
| −0.122 | 5.06×10¹⁸ | 0.4704 | 0.3358 | 0.0000 | 1.0469 | 0.0000 | 0.0015 |
| −0.102 | 1.09×10¹⁹ | 1.0110 | 0.7221 | 0.0000 | 2.2512 | 0.0000 | 0.0032 |
| −0.082 | 2.34×10¹⁹ | 2.1519 | 1.5386 | 0.0000 | 4.7970 | 0.0001 | 0.0069 |
| −0.062 | 4.97×10¹⁹ | 4.4887 | 3.2166 | 0.0000 | 10.0281 | 0.0001 | 0.0149 |

Between those rows, the 1.0×10¹⁷ electrons per cm³ of a net doping of 10¹⁷ have this σ/τ, in the same unit:

```
    0.009330     0.006658     0.000000
    0.006658     0.020757     0.000000
    0.000000     0.000000     0.000029
```

Dividing by ne²/mₑ = 0.2818, also in that unit, gives 1/m in 1/mₑ:

```
    0.03311     0.02363     0.00000
    0.02363     0.07366     0.00000
    0.00000     0.00000     0.00010
```

Its principal masses are 12 along [1 1 0], over 30 along [1 −1 0] and over 30 along [0 0 1]. The conductivity mass of grains side by side is their harmonic mean, 28.1 mₑ. The Fermi level lies 0.224 eV from the edge, inside the gap, where one parabolic band of free electrons would hold 4.38×10¹⁵ per cm³. The density-of-states mass is therefore (1.00×10¹⁷/4.38×10¹⁵)^(2/3) = 8.04 mₑ.

With four different tenths of the k-points left out of the fit, though never the two at the edges, the conductivity mass is 28.03, 28.04, 28.20 and 28.05. Its largest change, 0.13 mₑ, is taken as the error from the sampling. BoltzTraP2's four fits and sums, for both carriers, took 19 s on 4 CPUs (AMD EPYC).

Hotter carriers reach further from the edge, where a band is no longer a parabola and other valleys begin:

| Carriers | T (K) | Lightest | Middle | Heaviest | Conductivity mass | Density-of-states mass |
| --- | --- | --- | --- | --- | --- | --- |
| holes | 300 | 3.88 | over 30 | over 30 | 11.6 | 6.90 |
| holes | 600 | 4.62 | over 30 | over 30 | 13.8 | 4.85 |
| holes | 900 | 6.22 | over 30 | over 30 | 18.6 | 4.32 |
| electrons | 300 | 11.8 | over 30 | over 30 | 28.1 | 8.04 |
| electrons | 600 | 20.3 | over 30 | over 30 | over 30 | 6.13 |
| electrons | 900 | 24.0 | over 30 | over 30 | over 30 | 5.10 |

### Polarons

A carrier in a polar crystal polarises the ions round it, and drags that cloud along. The coupling comes from the gap between the electronic permittivity ε∞ and the static one ε₀, which were calculated with the infrared response:

```
    2.690     0.074    -0.017
    0.074     2.754     0.014
   -0.017     0.014     2.598
```

```
    6.479     0.106    -0.139
    0.106     6.505    -0.003
   -0.139    -0.003     6.705
```

For long waves along x, y and z the longitudinal modes are the zeros of ε(ω), and each contributes a part of 1/ε∞ − 1/ε₀, here divided by three for the mean over the directions. The strongest are:

| Wave along | Energy (meV) | Frequency (THz) | Part of 1/ε∞ − 1/ε₀ |
| --- | --- | --- | --- |
| z | 66.9 | 16.17 | 0.0355 |
| x | 67.2 | 16.25 | 0.0261 |
| y | 70.0 | 16.92 | 0.0188 |
| y | 66.2 | 16.01 | 0.0172 |
| x | 68.6 | 16.59 | 0.0138 |
| x | 70.0 | 16.91 | 0.0117 |
| y | 73.0 | 17.66 | 0.0096 |
| z | 28.9 | 6.99 | 0.0089 |
| z | 70.1 | 16.95 | 0.0087 |
| z | 72.9 | 17.62 | 0.0062 |
| y | 65.8 | 15.91 | 0.0053 |
| y | 69.4 | 16.79 | 0.0040 |
| z | 28.0 | 6.78 | 0.0034 |
| x | 72.6 | 17.55 | 0.0032 |
| z | 28.3 | 6.84 | 0.0014 |
| z | 65.2 | 15.77 | 0.0014 |
| x | 25.8 | 6.25 | 0.0014 |
| y | 64.1 | 15.49 | 0.0011 |
| x | 27.4 | 6.62 | 0.0010 |
| z | 27.0 | 6.53 | 0.0010 |

All of them add up to 0.2209. They are replaced by the one phonon that a slow carrier would absorb as often, which is 53.5 meV at 300 K.

For holes, with their conductivity mass at 300 K, Fröhlich's coupling is α = (1/ε∞ − 1/ε₀) √(m Ry/ħω) = 0.2209 × √(11.6 × 13.606/0.0535) = 12.00. Feynman's model ties the carrier by a spring to a second particle that stands for the cloud, and chooses its two frequencies v and w, in units of ω, to make the energy least. At 0 K they are 18.64 and 1.13, which binds the polaron by 971 meV. At 300 K the free energy is least for 21.41 and 1.36. The length √(ħ/mω) is 3.5 Å, so the radius is 3.5 × √(3v/(2(v² − w²))) = 0.93 Å. That is under 5 Å, no more than a few bonds, so the continuum fails: its binding isn't to be believed, and its mass and mobility aren't given. Such a carrier is likely to trap itself on one site and move by hopping.

For electrons, with their conductivity mass at 300 K, Fröhlich's coupling is α = (1/ε∞ − 1/ε₀) √(m Ry/ħω) = 0.2209 × √(28.1 × 13.606/0.0535) = 18.66. Feynman's model ties the carrier by a spring to a second particle that stands for the cloud, and chooses its two frequencies v and w, in units of ω, to make the energy least. At 0 K they are 47.48 and 1.05, which binds the polaron by 2130 meV. At 300 K the free energy is least for 50.02 and 1.15. The length √(ħ/mω) is 2.3 Å, so the radius is 2.3 × √(3v/(2(v² − w²))) = 0.39 Å. That is under 5 Å, no more than a few bonds, so the continuum fails: its binding isn't to be believed, and its mass and mobility aren't given. Such a carrier is likely to trap itself on one site and move by hopping.

| Carriers | T (K) | Phonon (meV) | α | v | w | Radius (Å) |
| --- | --- | --- | --- | --- | --- | --- |
| holes | 300 | 53.5 | 12.00 | 21.41 | 1.36 | 0.93 |
| holes | 600 | 55.2 | 11.82 | 22.83 | 2.45 | 0.89 |
| holes | 900 | 55.4 | 11.79 | 25.08 | 4.20 | 0.85 |
| electrons | 300 | 53.5 | 18.66 | 50.02 | 1.15 | 0.39 |
| electrons | 600 | 55.2 | 18.37 | 50.18 | 1.66 | 0.38 |
| electrons | 900 | 55.4 | 18.34 | 51.67 | 2.60 | 0.38 |

The model takes one round, parabolic band, with its mass at 300 K in every row, and one phonon, and leaves out the short-range pull of the lattice, which can trap a carrier even where the radius is large.

### The undoped crystal, and its dopants

A band holds carriers as N = 2(m kT/2πħ²)^(3/2) levels at its edge would, with m the density-of-states mass above. Heat then excites nᵢ = √(N_c N_v) exp(−E_g/2kT) of each kind. The gap is 1.482 eV, as these bands have it, and is kept at its value for atoms at rest.

| T (K) | N_c (per cm³) | N_v (per cm³) | E_g/2kT | nᵢ (per cm³) | Fermi level above the valence top (eV) |
| --- | --- | --- | --- | --- | --- |
| 300 | 5.72×10²⁰ | 4.55×10²⁰ | 28.67 | 1.81×10⁸ | 0.738 |
| 600 | 1.08×10²¹ | 7.57×10²⁰ | 14.33 | 5.38×10¹⁴ | 0.732 |
| 900 | 1.50×10²¹ | 1.17×10²¹ | 9.56 | 9.39×10¹⁶ | 0.731 |

A singly charged acceptor that kept the band's shape would hold one of its holes as a hydrogen atom does. With the mean static permittivity of 6.563, it is bound by 13.606 eV × 11.6/6.563² = 3670 meV, at a radius of 0.529 Å × 6.563/11.6 = 0.30 Å. That is under 5 Å, too small for this picture, so the real level depends on the dopant and is likely to be deep.

A singly charged donor that kept the band's shape would hold one of its electrons as a hydrogen atom does. With the mean static permittivity of 6.563, it is bound by 13.606 eV × 28.1/6.563² = 8870 meV, at a radius of 0.529 Å × 6.563/28.1 = 0.12 Å. That is under 5 Å, too small for this picture, so the real level depends on the dopant and is likely to be deep.

### Limits

A mass's error bar is its largest change when a tenth of the k-points is left out of the fit. That covers the sampling alone, and not the functional or the model. Any open shell's filling is the one in which the run settled, and wasn't compared with others. No Boltzmann mobility is given. Moments that heat has disordered would scatter the carriers and change their bands, which this calculation leaves out. Whether the crystal can be doped is a question for its defects.
